# Local structure and the atoms' vibrations: CaCu5P4O16, polymorph F2

The nominal charges in CaCu5P4O16 are Ca +2, Cu +2, P +5 and O -2.

The phonons here are calculated in the learned interatomic potential that was used for the structure search.

Total scattering and X-ray absorption fine structure see distances between atoms, blurred by vibration. Neighbours tend to move together, so the blur is less than their separate motions would give. For two atoms joined by the unit vector d, the mean square relative displacement is σ² = d·U₁·d + d·U₂·d − 2⟨(d·u₁)(d·u₂)⟩, where U is an atom's own mean square displacement and the last term is summed over all the phonons with their phases.

Polymorph F2 is an ensemble of orderings. This covers ordering F2-1 (P-1, 52 atoms) and ordering F2-2 (P-1, 52 atoms), which stand for 53% and 45% of its weight at 300 K, each for itself and for any uncalculated orderings that are assigned to it.

## Ordering F2-1

The phonons are the learned potential's, from a supercell of 3380 atoms and a mesh of 12×12×2 wave vectors. Distances are those of its static structure, with no thermal expansion.

### Near contacts

Each row is a set of contacts that symmetry makes equal, in the first shell of its two elements. Two elements are listed if their shortest distance is within 1.25 times the larger of their nearest-neighbour distances. A shell ends at the widest gap in their distances that begins within 1.35 times the shortest. σ² is in Å². The last column is the share of the two atoms' separate motion at 300 K that their moving together removes.

| Pair | Length (Å) | In the primitive cell | σ² at 20 K | σ² at 100 K | σ² at 200 K | σ² at 300 K | σ² at 450 K | σ² at 600 K | Correlation |
| --- | --- | --- | --- | --- | --- | --- | --- | --- | --- |
| P–O | 1.508 | 2 | 0.0014 | 0.0014 | 0.0015 | 0.0015 | 0.0016 | 0.0017 | 85% |
| P–O | 1.508 | 2 | 0.0014 | 0.0014 | 0.0015 | 0.0015 | 0.0016 | 0.0017 | 85% |
| P–O | 1.509 | 2 | 0.0014 | 0.0014 | 0.0015 | 0.0015 | 0.0016 | 0.0017 | 84% |
| P–O | 1.521 | 2 | 0.0015 | 0.0015 | 0.0015 | 0.0015 | 0.0016 | 0.0018 | 89% |
| P–O | 1.532 | 2 | 0.0015 | 0.0015 | 0.0016 | 0.0016 | 0.0017 | 0.0019 | 81% |
| P–O | 1.532 | 2 | 0.0015 | 0.0015 | 0.0016 | 0.0016 | 0.0017 | 0.0019 | 81% |
| P–O | 1.535 | 2 | 0.0015 | 0.0015 | 0.0016 | 0.0016 | 0.0017 | 0.0019 | 84% |
| P–O | 1.538 | 2 | 0.0015 | 0.0015 | 0.0016 | 0.0016 | 0.0017 | 0.0019 | 84% |
| P–O | 1.540 | 2 | 0.0016 | 0.0016 | 0.0016 | 0.0016 | 0.0017 | 0.0019 | 82% |
| P–O | 1.542 | 2 | 0.0016 | 0.0016 | 0.0016 | 0.0016 | 0.0017 | 0.0019 | 84% |
| P–O | 1.551 | 2 | 0.0016 | 0.0016 | 0.0016 | 0.0016 | 0.0018 | 0.0020 | 84% |
| P–O | 1.560 | 2 | 0.0016 | 0.0016 | 0.0017 | 0.0017 | 0.0018 | 0.0021 | 83% |
| P–O | 1.560 | 2 | 0.0016 | 0.0016 | 0.0017 | 0.0017 | 0.0018 | 0.0021 | 83% |
| P–O | 1.563 | 2 | 0.0017 | 0.0017 | 0.0017 | 0.0018 | 0.0019 | 0.0022 | 82% |
| P–O | 1.563 | 2 | 0.0017 | 0.0017 | 0.0017 | 0.0018 | 0.0019 | 0.0022 | 82% |
| P–O | 1.565 | 2 | 0.0017 | 0.0017 | 0.0017 | 0.0018 | 0.0019 | 0.0022 | 82% |
| Ca–O | 2.247 | 2 | 0.0034 | 0.0035 | 0.0042 | 0.0052 | 0.0069 | 0.0088 | 68% |
| Ca–O | 2.321 | 2 | 0.0035 | 0.0037 | 0.0043 | 0.0054 | 0.0072 | 0.0091 | 60% |
| Ca–O | 2.339 | 2 | 0.0038 | 0.0041 | 0.0052 | 0.0066 | 0.0091 | 0.0117 | 52% |
| Ca–O | 2.353 | 2 | 0.0041 | 0.0043 | 0.0053 | 0.0068 | 0.0093 | 0.0119 | 56% |
| Ca–O | 2.367 | 2 | 0.0042 | 0.0045 | 0.0056 | 0.0072 | 0.0098 | 0.0127 | 54% |
| Ca–O | 2.562 | 2 | 0.0057 | 0.0066 | 0.0095 | 0.0129 | 0.0184 | 0.0241 | 26% |
| Ca–O | 2.865 | 2 | 0.0089 | 0.0133 | 0.0222 | 0.0320 | 0.0471 | 0.0623 | −18% |
| Cu–O | 1.908 | 2 | 0.0024 | 0.0025 | 0.0027 | 0.0031 | 0.0040 | 0.0049 | 72% |
| Cu–O | 1.908 | 2 | 0.0024 | 0.0025 | 0.0027 | 0.0031 | 0.0040 | 0.0049 | 71% |
| Cu–O | 1.912 | 2 | 0.0025 | 0.0025 | 0.0028 | 0.0033 | 0.0042 | 0.0052 | 73% |
| Cu–O | 1.933 | 2 | 0.0025 | 0.0025 | 0.0029 | 0.0034 | 0.0044 | 0.0055 | 62% |
| Cu–O | 1.933 | 2 | 0.0025 | 0.0026 | 0.0029 | 0.0035 | 0.0045 | 0.0056 | 65% |
| Cu–O | 1.934 | 2 | 0.0024 | 0.0025 | 0.0028 | 0.0034 | 0.0044 | 0.0054 | 62% |
| Cu–O | 1.934 | 2 | 0.0024 | 0.0025 | 0.0029 | 0.0034 | 0.0044 | 0.0055 | 63% |
| Cu–O | 1.935 | 2 | 0.0025 | 0.0026 | 0.0029 | 0.0035 | 0.0045 | 0.0056 | 64% |
| Cu–O | 1.936 | 2 | 0.0025 | 0.0026 | 0.0029 | 0.0035 | 0.0045 | 0.0056 | 63% |
| Cu–O | 1.938 | 2 | 0.0027 | 0.0027 | 0.0031 | 0.0037 | 0.0048 | 0.0061 | 66% |
| Cu–O | 1.938 | 2 | 0.0028 | 0.0030 | 0.0036 | 0.0044 | 0.0059 | 0.0075 | 66% |
| Cu–O | 1.949 | 2 | 0.0029 | 0.0031 | 0.0038 | 0.0047 | 0.0063 | 0.0080 | 64% |
| Cu–O | 1.949 | 2 | 0.0029 | 0.0031 | 0.0038 | 0.0047 | 0.0063 | 0.0080 | 64% |
| Cu–O | 1.959 | 2 | 0.0026 | 0.0027 | 0.0031 | 0.0038 | 0.0050 | 0.0062 | 61% |
| Cu–O | 1.962 | 2 | 0.0028 | 0.0028 | 0.0033 | 0.0039 | 0.0051 | 0.0064 | 68% |
| Cu–O | 1.973 | 2 | 0.0029 | 0.0031 | 0.0036 | 0.0044 | 0.0059 | 0.0075 | 62% |
| Cu–O | 1.974 | 2 | 0.0029 | 0.0031 | 0.0036 | 0.0044 | 0.0059 | 0.0075 | 62% |
| Cu–O | 2.018 | 2 | 0.0033 | 0.0035 | 0.0045 | 0.0057 | 0.0078 | 0.0100 | 53% |
| Cu–O | 2.023 | 2 | 0.0033 | 0.0036 | 0.0046 | 0.0059 | 0.0080 | 0.0103 | 52% |
| Cu–O | 2.030 | 2 | 0.0034 | 0.0037 | 0.0047 | 0.0061 | 0.0084 | 0.0108 | 51% |
| Cu–O | 2.344 | 2 | 0.0057 | 0.0082 | 0.0133 | 0.0189 | 0.0275 | 0.0363 | 13% |
| Cu–O | 2.366 | 2 | 0.0060 | 0.0089 | 0.0147 | 0.0209 | 0.0306 | 0.0404 | 7% |
| Cu–O | 2.367 | 2 | 0.0060 | 0.0089 | 0.0147 | 0.0209 | 0.0306 | 0.0404 | 7% |

Where a shell is narrow, a measurement sees its thermal σ² and the static variance of its lengths added together. By kind, and split at any gap of over 0.2 Å, these are:

| Pair | Contacts in the primitive cell | Mean length (Å) | Static variance (Å²) | Thermal σ² at 20 K (Å²) | At 300 K | Range of lengths (Å) | Range of σ² at 300 K |
| --- | --- | --- | --- | --- | --- | --- | --- |
| P–O | 32 | 1.539 | 0.0004 | 0.0016 | 0.0016 | 1.508 to 1.565 | 0.0015 to 0.0018 |
| Ca–O from 2.25 Å | 12 | 2.365 | 0.0092 | 0.0041 | 0.0073 | 2.247 to 2.562 | 0.0052 to 0.0129 |
| Ca–O from 2.87 Å | 2 | 2.865 | 0.0000 | 0.0089 | 0.0320 | 2.865 to 2.865 | 0.0320 to 0.0320 |
| Cu–O from 1.91 Å | 40 | 1.952 | 0.0012 | 0.0027 | 0.0041 | 1.908 to 2.030 | 0.0031 to 0.0061 |
| Cu–O from 2.34 Å | 6 | 2.359 | 0.0001 | 0.0059 | 0.0202 | 2.344 to 2.367 | 0.0189 to 0.0209 |

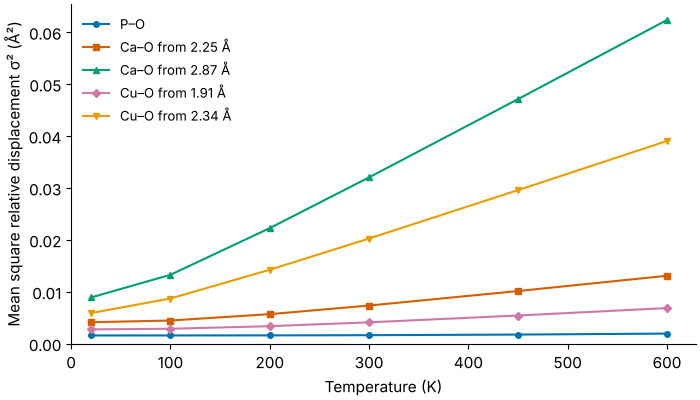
The mean σ² of each kind of near contact in ordering F2-1. A stiff bond has a small value that rises slowly.

### Pair distribution

Every pair within 13.5 Å adds a Gaussian of variance σ² at its distance. With ρᵢⱼ(r) the pairs of two elements per Å and per atom, each counted from both of its atoms, ρ the atoms per Å³ and w an element's weight, G(r) = Σ wᵢ·wⱼ·ρᵢⱼ(r)/(⟨w⟩²·r) − 4πr·ρ. Here ρ = 1/11.244. For X-rays w is taken as the atomic number, and for neutrons it is the natural element's scattering length in pymatgen's table. At 300 K, in 1/Å²:

| r (Å) | X-rays | neutrons |
| --- | --- | --- |
| 1.20 | −1.34 | −1.34 |
| 1.30 | −1.45 | −1.45 |
| 1.40 | −1.53 | −1.52 |
| 1.50 | 1.63 | 2.48 |
| 1.60 | −0.01 | 0.45 |
| 1.70 | −1.89 | −1.89 |
| 1.80 | −1.50 | −1.51 |
| 1.90 | 2.65 | 2.56 |
| 2.00 | 1.69 | 1.61 |
| 2.10 | −1.56 | −1.58 |
| 2.20 | −1.95 | −1.99 |
| 2.30 | −1.60 | −1.67 |
| 2.40 | −1.43 | −0.75 |
| 2.50 | −0.95 | 1.46 |
| 2.60 | −1.75 | −0.21 |
| 2.70 | −2.12 | −1.07 |
| 2.80 | −1.73 | −0.61 |
| 2.90 | −0.16 | 0.03 |
| 3.00 | 2.25 | 0.82 |
| 3.10 | 3.97 | 1.47 |
| 3.20 | 3.63 | 1.60 |
| 3.30 | 1.15 | 0.92 |
| 3.40 | 0.09 | 0.57 |
| 3.50 | −0.33 | 0.12 |
| 3.60 | −0.55 | −0.44 |
| 3.70 | 0.30 | −0.05 |
| 3.80 | 0.79 | 0.08 |
| 3.90 | 0.46 | −0.48 |
| 4.00 | −0.04 | −0.61 |
| 4.10 | −0.02 | −0.05 |
| 4.20 | 0.63 | 0.63 |
| 4.30 | 1.17 | 1.06 |
| 4.40 | 0.68 | 0.70 |
| 4.50 | −0.93 | −0.66 |
| 4.60 | −1.94 | −1.60 |
| 4.70 | −1.23 | −1.17 |
| 4.80 | 0.15 | 0.02 |
| 4.90 | −0.10 | 0.45 |
| 5.00 | −0.39 | 0.70 |
| 5.10 | −0.12 | 0.59 |
| 5.20 | −0.49 | −0.32 |
| 5.30 | −0.79 | −0.72 |
| 5.40 | −0.17 | −0.23 |
| 5.50 | −0.59 | −0.34 |
| 5.60 | −1.56 | −0.85 |
| 5.70 | −0.96 | −0.34 |
| 5.80 | 0.39 | 0.48 |
| 5.90 | 0.30 | −0.02 |
| 6.00 | 0.92 | 0.03 |
| 6.10 | 2.31 | 1.15 |
| 6.20 | 2.32 | 1.58 |
| 6.30 | 1.40 | 0.98 |
| 6.40 | 1.08 | 0.54 |
| 6.50 | 0.73 | 0.27 |
| 6.60 | 0.05 | 0.27 |
| 6.70 | −0.47 | 0.18 |
| 6.80 | −0.65 | −0.22 |
| 6.90 | −1.18 | −0.98 |
| 7.00 | −1.63 | −1.65 |
| 7.10 | −1.07 | −1.33 |
| 7.20 | −0.40 | −0.52 |
| 7.30 | 0.72 | 0.56 |
| 7.40 | 1.29 | 1.07 |
| 7.50 | 0.40 | 0.44 |
| 7.60 | −0.29 | 0.03 |
| 7.70 | −0.46 | 0.06 |
| 7.80 | −0.32 | 0.26 |
| 7.90 | −0.11 | 0.37 |
| 8.00 | 0.07 | 0.28 |

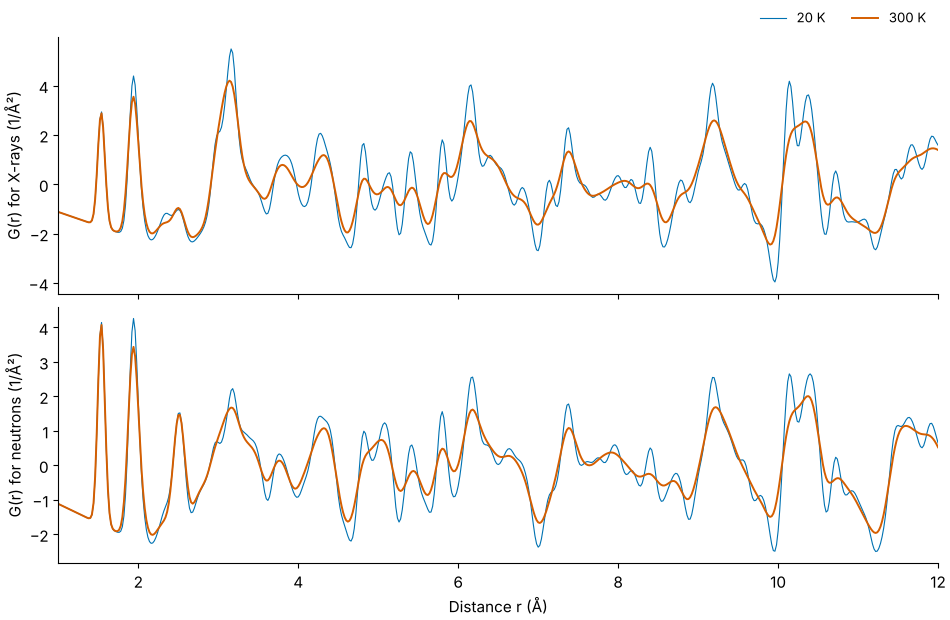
The reduced pair distribution function of ordering F2-1 at 20 and 300 K, weighted for X-rays and for neutrons. The peaks' widths come from harmonic vibration alone, with no instrument's blur.

### Kinetic energies and isotopes

An atom's kinetic energy K is half of its share of every mode's energy, and its mean force constant is its mass times its mean square angular frequency. K exceeds the classical 3kT/2 by an amount that, when hot, goes as the force constant over the mass, so among one element's sites the stiffest draws the heavy isotopes most. Modes too soft to count elsewhere are given their classical energy here. For a nominal isotope one unit heavier than the element's mean mass m, whether or not it has one, ln β = (K/kT − 3/2)/(m + 1), to first order in the mass. For the first site below at 300 K that is (60.720/25.852 − 1.5)/(16.00 + 1) = 49.93×10⁻³. Between two phases at equilibrium the difference of their 1000 ln β is the vibrational part of the fractionation, per thousand. In the heaviest elements the nucleus's size matters more.

| Element | Atoms | Nearest neighbour (Å) | K at 20 K (meV) | K at 300 K | K at 600 K | Force constant (N/m) | 1000 ln β at 300 K | At 600 K |
| --- | --- | --- | --- | --- | --- | --- | --- | --- |
| O | 2 | 1.532 | 48.447 | 60.720 | 90.379 | 349 | 49.93 | 14.59 |
| O | 2 | 1.560 | 53.515 | 63.593 | 91.887 | 387 | 56.47 | 16.31 |
| O | 2 | 1.508 | 48.718 | 61.536 | 91.092 | 372 | 51.79 | 15.40 |
| O | 2 | 1.563 | 49.618 | 61.161 | 90.451 | 348 | 50.93 | 14.67 |
| O | 2 | 1.560 | 53.514 | 63.592 | 91.887 | 387 | 56.46 | 16.31 |
| O | 2 | 1.508 | 48.719 | 61.536 | 91.091 | 372 | 51.79 | 15.40 |
| O | 2 | 1.532 | 48.401 | 60.692 | 90.361 | 348 | 49.87 | 14.57 |
| O | 2 | 1.563 | 49.679 | 61.197 | 90.469 | 348 | 51.02 | 14.69 |
| O | 2 | 1.540 | 48.609 | 60.859 | 90.427 | 350 | 50.25 | 14.64 |
| O | 2 | 1.542 | 52.054 | 62.830 | 91.530 | 379 | 54.73 | 15.90 |
| O | 2 | 1.509 | 48.904 | 61.674 | 91.168 | 374 | 52.10 | 15.49 |
| O | 2 | 1.521 | 49.225 | 61.879 | 91.215 | 374 | 52.57 | 15.54 |
| O | 2 | 1.551 | 52.055 | 62.673 | 91.385 | 374 | 54.37 | 15.73 |
| O | 2 | 1.535 | 45.923 | 59.543 | 89.727 | 332 | 47.25 | 13.85 |
| O | 2 | 1.538 | 50.140 | 62.289 | 91.316 | 374 | 53.50 | 15.66 |
| O | 2 | 1.565 | 49.511 | 61.142 | 90.437 | 347 | 50.89 | 14.66 |
| P | 2 | 1.508 | 60.055 | 69.973 | 96.313 | 1002 | 37.74 | 11.35 |
| P | 2 | 1.508 | 60.066 | 69.979 | 96.317 | 1002 | 37.75 | 11.35 |
| P | 2 | 1.521 | 60.974 | 71.215 | 97.208 | 1054 | 39.24 | 11.89 |
| P | 2 | 1.509 | 60.365 | 70.362 | 96.591 | 1018 | 38.21 | 11.51 |
| Ca | 2 | 2.247 | 21.603 | 43.354 | 79.923 | 152 | 4.31 | 1.11 |
| Cu | 2 | 1.934 | 18.090 | 42.482 | 79.485 | 197 | 2.22 | 0.58 |
| Cu | 2 | 1.908 | 20.062 | 43.268 | 79.908 | 241 | 2.69 | 0.70 |
| Cu | 2 | 1.933 | 18.066 | 42.468 | 79.478 | 197 | 2.21 | 0.58 |
| Cu | 2 | 1.936 | 18.059 | 42.439 | 79.461 | 195 | 2.19 | 0.57 |
| Cu | 2 | 1.912 | 20.265 | 43.345 | 79.946 | 245 | 2.74 | 0.72 |

## Ordering F2-2

The phonons are the learned potential's, from a supercell of 3380 atoms and a mesh of 12×12×2 wave vectors. Distances are those of its static structure, with no thermal expansion.

### Near contacts

Each row is a set of contacts that symmetry makes equal, in the first shell of its two elements. Two elements are listed if their shortest distance is within 1.25 times the larger of their nearest-neighbour distances. A shell ends at the widest gap in their distances that begins within 1.35 times the shortest. σ² is in Å². The last column is the share of the two atoms' separate motion at 300 K that their moving together removes.

| Pair | Length (Å) | In the primitive cell | σ² at 20 K | σ² at 100 K | σ² at 200 K | σ² at 300 K | σ² at 450 K | σ² at 600 K | Correlation |
| --- | --- | --- | --- | --- | --- | --- | --- | --- | --- |
| P–O | 1.507 | 2 | 0.0014 | 0.0014 | 0.0014 | 0.0015 | 0.0015 | 0.0017 | 85% |
| P–O | 1.508 | 2 | 0.0014 | 0.0014 | 0.0014 | 0.0015 | 0.0016 | 0.0017 | 85% |
| P–O | 1.521 | 2 | 0.0015 | 0.0015 | 0.0015 | 0.0015 | 0.0016 | 0.0018 | 85% |
| P–O | 1.526 | 2 | 0.0015 | 0.0015 | 0.0015 | 0.0016 | 0.0017 | 0.0018 | 84% |
| P–O | 1.529 | 2 | 0.0015 | 0.0015 | 0.0015 | 0.0016 | 0.0017 | 0.0018 | 83% |
| P–O | 1.533 | 2 | 0.0015 | 0.0015 | 0.0016 | 0.0016 | 0.0017 | 0.0019 | 81% |
| P–O | 1.535 | 2 | 0.0015 | 0.0015 | 0.0015 | 0.0016 | 0.0017 | 0.0019 | 82% |
| P–O | 1.539 | 2 | 0.0015 | 0.0016 | 0.0016 | 0.0016 | 0.0017 | 0.0019 | 84% |
| P–O | 1.540 | 2 | 0.0016 | 0.0016 | 0.0016 | 0.0016 | 0.0017 | 0.0019 | 81% |
| P–O | 1.540 | 2 | 0.0016 | 0.0016 | 0.0016 | 0.0016 | 0.0017 | 0.0019 | 85% |
| P–O | 1.552 | 2 | 0.0016 | 0.0016 | 0.0016 | 0.0017 | 0.0018 | 0.0020 | 84% |
| P–O | 1.554 | 2 | 0.0016 | 0.0016 | 0.0017 | 0.0017 | 0.0019 | 0.0021 | 85% |
| P–O | 1.557 | 2 | 0.0016 | 0.0016 | 0.0017 | 0.0017 | 0.0018 | 0.0020 | 83% |
| P–O | 1.560 | 2 | 0.0016 | 0.0016 | 0.0017 | 0.0017 | 0.0018 | 0.0021 | 82% |
| P–O | 1.561 | 2 | 0.0017 | 0.0017 | 0.0017 | 0.0018 | 0.0019 | 0.0021 | 82% |
| P–O | 1.562 | 2 | 0.0017 | 0.0017 | 0.0017 | 0.0017 | 0.0019 | 0.0021 | 82% |
| Ca–O | 2.283 | 2 | 0.0033 | 0.0034 | 0.0041 | 0.0050 | 0.0067 | 0.0085 | 55% |
| Ca–O | 2.328 | 2 | 0.0038 | 0.0039 | 0.0047 | 0.0059 | 0.0079 | 0.0102 | 55% |
| Ca–O | 2.338 | 2 | 0.0037 | 0.0038 | 0.0046 | 0.0058 | 0.0078 | 0.0100 | 59% |
| Ca–O | 2.357 | 2 | 0.0042 | 0.0044 | 0.0054 | 0.0069 | 0.0094 | 0.0122 | 53% |
| Ca–O | 2.370 | 2 | 0.0042 | 0.0044 | 0.0055 | 0.0071 | 0.0098 | 0.0126 | 52% |
| Ca–O | 2.515 | 2 | 0.0052 | 0.0059 | 0.0081 | 0.0108 | 0.0153 | 0.0200 | 32% |
| Ca–O | 2.632 | 2 | 0.0061 | 0.0072 | 0.0105 | 0.0144 | 0.0207 | 0.0272 | 15% |
| Cu–O | 1.908 | 2 | 0.0024 | 0.0024 | 0.0027 | 0.0031 | 0.0040 | 0.0049 | 71% |
| Cu–O | 1.914 | 2 | 0.0025 | 0.0025 | 0.0028 | 0.0033 | 0.0042 | 0.0052 | 72% |
| Cu–O | 1.919 | 2 | 0.0026 | 0.0026 | 0.0029 | 0.0034 | 0.0043 | 0.0054 | 74% |
| Cu–O | 1.925 | 2 | 0.0024 | 0.0025 | 0.0028 | 0.0034 | 0.0043 | 0.0054 | 66% |
| Cu–O | 1.930 | 2 | 0.0025 | 0.0025 | 0.0029 | 0.0034 | 0.0044 | 0.0054 | 63% |
| Cu–O | 1.933 | 2 | 0.0024 | 0.0025 | 0.0028 | 0.0034 | 0.0043 | 0.0054 | 62% |
| Cu–O | 1.935 | 2 | 0.0028 | 0.0030 | 0.0036 | 0.0045 | 0.0059 | 0.0076 | 65% |
| Cu–O | 1.938 | 2 | 0.0027 | 0.0027 | 0.0031 | 0.0037 | 0.0048 | 0.0060 | 65% |
| Cu–O | 1.941 | 2 | 0.0027 | 0.0028 | 0.0032 | 0.0038 | 0.0050 | 0.0063 | 64% |
| Cu–O | 1.948 | 2 | 0.0029 | 0.0031 | 0.0038 | 0.0047 | 0.0064 | 0.0081 | 64% |
| Cu–O | 1.949 | 2 | 0.0026 | 0.0027 | 0.0031 | 0.0037 | 0.0048 | 0.0060 | 60% |
| Cu–O | 1.951 | 2 | 0.0028 | 0.0029 | 0.0034 | 0.0042 | 0.0055 | 0.0070 | 64% |
| Cu–O | 1.960 | 2 | 0.0027 | 0.0028 | 0.0032 | 0.0038 | 0.0050 | 0.0063 | 68% |
| Cu–O | 1.969 | 2 | 0.0029 | 0.0030 | 0.0035 | 0.0043 | 0.0058 | 0.0073 | 63% |
| Cu–O | 1.970 | 2 | 0.0028 | 0.0029 | 0.0034 | 0.0041 | 0.0055 | 0.0069 | 60% |
| Cu–O | 1.975 | 2 | 0.0026 | 0.0028 | 0.0033 | 0.0040 | 0.0053 | 0.0067 | 57% |
| Cu–O | 1.985 | 2 | 0.0028 | 0.0029 | 0.0034 | 0.0042 | 0.0056 | 0.0071 | 56% |
| Cu–O | 1.999 | 2 | 0.0032 | 0.0033 | 0.0041 | 0.0051 | 0.0069 | 0.0088 | 59% |
| Cu–O | 2.005 | 2 | 0.0032 | 0.0034 | 0.0042 | 0.0053 | 0.0073 | 0.0093 | 56% |
| Cu–O | 2.019 | 2 | 0.0033 | 0.0036 | 0.0045 | 0.0058 | 0.0079 | 0.0101 | 53% |

Where a shell is narrow, a measurement sees its thermal σ² and the static variance of its lengths added together. By kind, and split at any gap of over 0.2 Å, these are:

| Pair | Contacts in the primitive cell | Mean length (Å) | Static variance (Å²) | Thermal σ² at 20 K (Å²) | At 300 K | Range of lengths (Å) | Range of σ² at 300 K |
| --- | --- | --- | --- | --- | --- | --- | --- |
| P–O | 32 | 1.539 | 0.0003 | 0.0016 | 0.0016 | 1.507 to 1.562 | 0.0015 to 0.0018 |
| Ca–O | 14 | 2.403 | 0.0132 | 0.0043 | 0.0080 | 2.283 to 2.632 | 0.0050 to 0.0144 |
| Cu–O | 40 | 1.954 | 0.0009 | 0.0027 | 0.0041 | 1.908 to 2.019 | 0.0031 to 0.0058 |

### Pair distribution

Every pair within 13.5 Å adds a Gaussian of variance σ² at its distance. With ρᵢⱼ(r) the pairs of two elements per Å and per atom, each counted from both of its atoms, ρ the atoms per Å³ and w an element's weight, G(r) = Σ wᵢ·wⱼ·ρᵢⱼ(r)/(⟨w⟩²·r) − 4πr·ρ. Here ρ = 1/11.235. For X-rays w is taken as the atomic number, and for neutrons it is the natural element's scattering length in pymatgen's table. At 300 K, in 1/Å²:

| r (Å) | X-rays | neutrons |
| --- | --- | --- |
| 1.20 | −1.34 | −1.34 |
| 1.30 | −1.45 | −1.45 |
| 1.40 | −1.54 | −1.53 |
| 1.50 | 1.64 | 2.50 |
| 1.60 | −0.06 | 0.39 |
| 1.70 | −1.89 | −1.89 |
| 1.80 | −1.54 | −1.55 |
| 1.90 | 2.49 | 2.39 |
| 2.00 | 1.94 | 1.86 |
| 2.10 | −1.63 | −1.64 |
| 2.20 | −2.06 | −2.09 |
| 2.30 | −1.61 | −1.67 |
| 2.40 | −1.35 | −0.67 |
| 2.50 | −0.78 | 1.64 |
| 2.60 | −1.52 | 0.10 |
| 2.70 | −2.01 | −1.05 |
| 2.80 | −1.64 | −0.72 |
| 2.90 | −0.74 | −0.38 |
| 3.00 | 1.73 | 0.56 |
| 3.10 | 3.64 | 1.38 |
| 3.20 | 3.32 | 1.49 |
| 3.30 | 1.59 | 1.01 |
| 3.40 | 0.60 | 0.59 |
| 3.50 | 0.08 | 0.28 |
| 3.60 | −0.70 | −0.38 |
| 3.70 | −0.31 | −0.43 |
| 3.80 | 0.79 | −0.02 |
| 3.90 | 0.86 | −0.13 |
| 4.00 | 0.01 | −0.45 |
| 4.10 | −0.36 | −0.25 |
| 4.20 | 0.30 | 0.56 |
| 4.30 | 0.94 | 1.04 |
| 4.40 | 0.36 | 0.40 |
| 4.50 | −0.94 | −0.80 |
| 4.60 | −1.61 | −1.58 |
| 4.70 | −0.74 | −0.95 |
| 4.80 | 0.40 | 0.34 |
| 4.90 | −0.21 | 0.46 |
| 5.00 | −0.73 | 0.31 |
| 5.10 | −0.53 | 0.19 |
| 5.20 | −0.40 | −0.10 |
| 5.30 | −0.26 | −0.24 |
| 5.40 | 0.15 | 0.02 |
| 5.50 | −0.48 | −0.32 |
| 5.60 | −1.25 | −0.77 |
| 5.70 | −0.55 | −0.19 |
| 5.80 | 0.04 | 0.18 |
| 5.90 | −0.58 | −0.52 |
| 6.00 | 0.12 | −0.32 |
| 6.10 | 1.69 | 0.74 |
| 6.20 | 2.85 | 1.74 |
| 6.30 | 2.38 | 1.66 |
| 6.40 | 1.48 | 1.10 |
| 6.50 | 0.61 | 0.62 |
| 6.60 | −0.61 | −0.06 |
| 6.70 | −1.34 | −0.72 |
| 6.80 | −1.37 | −1.04 |
| 6.90 | −1.35 | −1.23 |
| 7.00 | −1.21 | −1.34 |
| 7.10 | −0.41 | −0.85 |
| 7.20 | 0.17 | −0.09 |
| 7.30 | 0.70 | 0.66 |
| 7.40 | 0.82 | 0.83 |
| 7.50 | 0.35 | 0.43 |
| 7.60 | 0.06 | 0.17 |
| 7.70 | 0.03 | 0.34 |
| 7.80 | −0.01 | 0.38 |
| 7.90 | −0.10 | 0.15 |
| 8.00 | 0.01 | 0.01 |

### Kinetic energies and isotopes

An atom's kinetic energy K is half of its share of every mode's energy, and its mean force constant is its mass times its mean square angular frequency. K exceeds the classical 3kT/2 by an amount that, when hot, goes as the force constant over the mass, so among one element's sites the stiffest draws the heavy isotopes most. Modes too soft to count elsewhere are given their classical energy here. For a nominal isotope one unit heavier than the element's mean mass m, whether or not it has one, ln β = (K/kT − 3/2)/(m + 1), to first order in the mass. For the first site below at 300 K that is (61.041/25.852 − 1.5)/(16.00 + 1) = 50.66×10⁻³. Between two phases at equilibrium the difference of their 1000 ln β is the vibrational part of the fractionation, per thousand. In the heaviest elements the nucleus's size matters more.

| Element | Atoms | Nearest neighbour (Å) | K at 20 K (meV) | K at 300 K | K at 600 K | Force constant (N/m) | 1000 ln β at 300 K | At 600 K |
| --- | --- | --- | --- | --- | --- | --- | --- | --- |
| O | 2 | 1.540 | 48.938 | 61.041 | 90.534 | 353 | 50.66 | 14.77 |
| O | 2 | 1.539 | 52.433 | 63.200 | 91.792 | 387 | 55.57 | 16.20 |
| O | 2 | 1.508 | 48.915 | 61.731 | 91.217 | 376 | 52.23 | 15.54 |
| O | 2 | 1.554 | 50.227 | 61.639 | 90.766 | 357 | 52.02 | 15.03 |
| O | 2 | 1.526 | 47.316 | 60.251 | 90.152 | 344 | 48.86 | 14.33 |
| O | 2 | 1.552 | 53.205 | 63.290 | 91.702 | 382 | 55.78 | 16.10 |
| O | 2 | 1.521 | 47.384 | 60.384 | 90.288 | 348 | 49.17 | 14.49 |
| O | 2 | 1.529 | 48.298 | 60.881 | 90.538 | 354 | 50.29 | 14.77 |
| O | 2 | 1.557 | 51.449 | 62.065 | 90.962 | 361 | 52.99 | 15.25 |
| O | 2 | 1.535 | 50.361 | 62.403 | 91.412 | 378 | 53.76 | 15.77 |
| O | 2 | 1.540 | 48.505 | 60.973 | 90.532 | 353 | 50.51 | 14.76 |
| O | 2 | 1.562 | 50.012 | 61.553 | 90.710 | 355 | 51.82 | 14.97 |
| O | 2 | 1.561 | 49.584 | 61.142 | 90.444 | 348 | 50.89 | 14.66 |
| O | 2 | 1.533 | 48.540 | 60.774 | 90.406 | 350 | 50.05 | 14.62 |
| O | 2 | 1.560 | 53.577 | 63.630 | 91.908 | 387 | 56.55 | 16.33 |
| O | 2 | 1.507 | 48.850 | 61.626 | 91.153 | 374 | 51.99 | 15.47 |
| P | 2 | 1.526 | 60.240 | 70.315 | 96.539 | 1014 | 38.15 | 11.48 |
| P | 2 | 1.521 | 60.752 | 70.808 | 96.896 | 1035 | 38.75 | 11.70 |
| P | 2 | 1.508 | 60.640 | 70.566 | 96.734 | 1027 | 38.46 | 11.60 |
| P | 2 | 1.507 | 60.117 | 70.019 | 96.346 | 1004 | 37.79 | 11.37 |
| Ca | 2 | 2.283 | 21.814 | 43.366 | 79.927 | 153 | 4.32 | 1.12 |
| Cu | 2 | 1.941 | 18.703 | 42.611 | 79.548 | 204 | 2.30 | 0.60 |
| Cu | 1 | 1.919 | 19.428 | 43.037 | 79.785 | 228 | 2.55 | 0.67 |
| Cu | 2 | 1.914 | 20.300 | 43.350 | 79.949 | 245 | 2.74 | 0.72 |
| Cu | 2 | 1.935 | 17.861 | 42.318 | 79.395 | 188 | 2.12 | 0.55 |
| Cu | 2 | 1.930 | 18.181 | 42.523 | 79.508 | 200 | 2.24 | 0.58 |
| Cu | 1 | 1.908 | 20.154 | 43.310 | 79.931 | 244 | 2.72 | 0.71 |

## Limits

The motion is harmonic, so the peaks are symmetric. These values have no error bar of their own. The potential has no spins, so magnetic order, its heat capacity and its coupling to the lattice are left out. No separate long-range electric term is added to the phonons, so the splitting of longitudinal from transverse optical modes is missing at Γ and rough near it.
